# Local structure and the atoms' vibrations: Sr6Eu3Mn2CoCl24, polymorph S943

The nominal charges in Sr6Eu3Mn2CoCl24 are Sr +2, Eu +2, Mn +2, Co +2 and Cl -1.

The phonons here are calculated in the learned interatomic potential that was used for the structure search.

Total scattering and X-ray absorption fine structure see distances between atoms, blurred by vibration. Neighbours tend to move together, so the blur is less than their separate motions would give. For two atoms joined by the unit vector d, the mean square relative displacement is σ² = d·U₁·d + d·U₂·d − 2⟨(d·u₁)(d·u₂)⟩, where U is an atom's own mean square displacement and the last term is summed over all the phonons with their phases.

Polymorph S943's values are those of ordering S943 (P1, 36 atoms) alone. It stands for 100% of the weight at 300 K, which is its own and that of any other orderings that weren't calculated and are assigned to it. It is periodic, so disorder among the sites isn't included.

## Polymorph S943

The phonons are the learned potential's, from a supercell of 1728 atoms and a mesh of 8×8×6 wave vectors. Distances are those of its static structure, with no thermal expansion.

### Near contacts

Each row is a set of contacts that symmetry makes equal, in the first shell of its two elements. Two elements are listed if their shortest distance is within 1.25 times the larger of their nearest-neighbour distances. A shell ends at the widest gap in their distances that begins within 1.35 times the shortest. σ² is in Å². The last column is the share of the two atoms' separate motion at 300 K that their moving together removes.

| Pair | Length (Å) | In the primitive cell | σ² at 20 K | σ² at 100 K | σ² at 200 K | σ² at 300 K | σ² at 450 K | σ² at 600 K | Correlation |
| --- | --- | --- | --- | --- | --- | --- | --- | --- | --- |
| Mn–Cl | 2.381 | 1 | 0.0027 | 0.0029 | 0.0038 | 0.0049 | 0.0069 | 0.0090 | 83% |
| Mn–Cl | 2.415 | 1 | 0.0032 | 0.0037 | 0.0051 | 0.0070 | 0.0100 | 0.0131 | 93% |
| Mn–Cl | 2.431 | 1 | 0.0032 | 0.0035 | 0.0048 | 0.0065 | 0.0093 | 0.0121 | 77% |
| Mn–Cl | 2.453 | 1 | 0.0032 | 0.0036 | 0.0050 | 0.0068 | 0.0097 | 0.0127 | 79% |
| Mn–Cl | 2.454 | 1 | 0.0033 | 0.0037 | 0.0052 | 0.0070 | 0.0100 | 0.0131 | 76% |
| Mn–Cl | 2.484 | 1 | 0.0034 | 0.0039 | 0.0055 | 0.0076 | 0.0108 | 0.0142 | 77% |
| Mn–Cl | 2.516 | 1 | 0.0038 | 0.0046 | 0.0068 | 0.0095 | 0.0138 | 0.0181 | 72% |
| Mn–Cl | 2.527 | 1 | 0.0037 | 0.0047 | 0.0071 | 0.0099 | 0.0143 | 0.0188 | 69% |
| Mn–Cl | 2.557 | 1 | 0.0042 | 0.0054 | 0.0084 | 0.0118 | 0.0172 | 0.0227 | 67% |
| Mn–Cl | 2.679 | 1 | 0.0053 | 0.0075 | 0.0124 | 0.0179 | 0.0263 | 0.0349 | 49% |
| Mn–Cl | 2.730 | 1 | 0.0057 | 0.0088 | 0.0151 | 0.0219 | 0.0324 | 0.0430 | 33% |
| Mn–Cl | 3.106 | 1 | 0.0117 | 0.0336 | 0.0646 | 0.0961 | 0.1437 | 0.1913 | −25% |
| Co–Cl | 2.326 | 1 | 0.0027 | 0.0029 | 0.0038 | 0.0050 | 0.0070 | 0.0091 | 79% |
| Co–Cl | 2.397 | 1 | 0.0035 | 0.0039 | 0.0056 | 0.0077 | 0.0110 | 0.0145 | 79% |
| Co–Cl | 2.430 | 1 | 0.0037 | 0.0045 | 0.0067 | 0.0093 | 0.0134 | 0.0176 | 67% |
| Co–Cl | 2.431 | 1 | 0.0033 | 0.0040 | 0.0059 | 0.0081 | 0.0117 | 0.0153 | 69% |
| Co–Cl | 2.513 | 1 | 0.0045 | 0.0060 | 0.0095 | 0.0136 | 0.0199 | 0.0263 | 55% |
| Co–Cl | 2.600 | 1 | 0.0058 | 0.0095 | 0.0165 | 0.0241 | 0.0356 | 0.0473 | 32% |
| Sr–Cl | 2.814 | 1 | 0.0033 | 0.0038 | 0.0056 | 0.0077 | 0.0111 | 0.0146 | 77% |
| Sr–Cl | 2.819 | 1 | 0.0032 | 0.0036 | 0.0052 | 0.0072 | 0.0104 | 0.0136 | 75% |
| Sr–Cl | 2.824 | 1 | 0.0032 | 0.0037 | 0.0054 | 0.0075 | 0.0108 | 0.0142 | 73% |
| Sr–Cl | 2.846 | 1 | 0.0032 | 0.0038 | 0.0055 | 0.0077 | 0.0111 | 0.0146 | 69% |
| Sr–Cl | 2.861 | 1 | 0.0034 | 0.0041 | 0.0062 | 0.0087 | 0.0127 | 0.0167 | 74% |
| Sr–Cl | 2.883 | 1 | 0.0037 | 0.0046 | 0.0072 | 0.0102 | 0.0149 | 0.0196 | 76% |
| Sr–Cl | 2.888 | 1 | 0.0039 | 0.0048 | 0.0074 | 0.0105 | 0.0154 | 0.0203 | 78% |
| Sr–Cl | 2.897 | 1 | 0.0039 | 0.0048 | 0.0076 | 0.0107 | 0.0156 | 0.0206 | 71% |
| Sr–Cl | 2.916 | 1 | 0.0037 | 0.0047 | 0.0073 | 0.0103 | 0.0150 | 0.0198 | 62% |
| Sr–Cl | 2.927 | 1 | 0.0038 | 0.0048 | 0.0075 | 0.0106 | 0.0155 | 0.0205 | 66% |
| Sr–Cl | 2.933 | 1 | 0.0039 | 0.0050 | 0.0078 | 0.0111 | 0.0162 | 0.0214 | 58% |
| Sr–Cl | 2.939 | 1 | 0.0039 | 0.0050 | 0.0080 | 0.0114 | 0.0166 | 0.0219 | 63% |
| Sr–Cl | 2.941 | 1 | 0.0039 | 0.0051 | 0.0081 | 0.0116 | 0.0169 | 0.0224 | 61% |
| Sr–Cl | 2.942 | 1 | 0.0039 | 0.0049 | 0.0077 | 0.0109 | 0.0159 | 0.0210 | 65% |
| Sr–Cl | 2.944 | 1 | 0.0039 | 0.0059 | 0.0097 | 0.0140 | 0.0205 | 0.0271 | 59% |
| Sr–Cl | 2.947 | 1 | 0.0042 | 0.0057 | 0.0094 | 0.0134 | 0.0197 | 0.0260 | 65% |
| Sr–Cl | 2.953 | 1 | 0.0041 | 0.0053 | 0.0084 | 0.0120 | 0.0176 | 0.0232 | 60% |
| Sr–Cl | 2.954 | 1 | 0.0042 | 0.0056 | 0.0091 | 0.0130 | 0.0190 | 0.0251 | 65% |
| Sr–Cl | 2.972 | 1 | 0.0041 | 0.0054 | 0.0087 | 0.0124 | 0.0182 | 0.0240 | 62% |
| Sr–Cl | 2.988 | 1 | 0.0044 | 0.0061 | 0.0101 | 0.0145 | 0.0213 | 0.0283 | 53% |
| Sr–Cl | 2.990 | 1 | 0.0045 | 0.0063 | 0.0105 | 0.0150 | 0.0221 | 0.0293 | 55% |
| Sr–Cl | 2.998 | 1 | 0.0044 | 0.0060 | 0.0098 | 0.0140 | 0.0206 | 0.0272 | 56% |
| Sr–Cl | 3.008 | 1 | 0.0045 | 0.0064 | 0.0107 | 0.0153 | 0.0226 | 0.0299 | 54% |
| Sr–Cl | 3.010 | 1 | 0.0049 | 0.0073 | 0.0124 | 0.0179 | 0.0264 | 0.0351 | 50% |
| Sr–Cl | 3.014 | 1 | 0.0043 | 0.0058 | 0.0095 | 0.0136 | 0.0200 | 0.0265 | 57% |
| Sr–Cl | 3.021 | 1 | 0.0050 | 0.0075 | 0.0128 | 0.0186 | 0.0274 | 0.0363 | 49% |
| Sr–Cl | 3.033 | 1 | 0.0044 | 0.0061 | 0.0101 | 0.0145 | 0.0214 | 0.0283 | 54% |
| Sr–Cl | 3.034 | 1 | 0.0052 | 0.0079 | 0.0136 | 0.0197 | 0.0291 | 0.0386 | 55% |
| Sr–Cl | 3.047 | 1 | 0.0054 | 0.0085 | 0.0148 | 0.0215 | 0.0318 | 0.0422 | 48% |
| Sr–Cl | 3.048 | 1 | 0.0046 | 0.0065 | 0.0109 | 0.0157 | 0.0231 | 0.0305 | 49% |
| Sr–Cl | 3.053 | 1 | 0.0046 | 0.0065 | 0.0108 | 0.0156 | 0.0229 | 0.0304 | 53% |
| Sr–Cl | 3.063 | 1 | 0.0053 | 0.0086 | 0.0150 | 0.0218 | 0.0323 | 0.0429 | 51% |
| Sr–Cl | 3.064 | 1 | 0.0051 | 0.0080 | 0.0138 | 0.0200 | 0.0295 | 0.0392 | 42% |
| Sr–Cl | 3.078 | 1 | 0.0053 | 0.0081 | 0.0139 | 0.0203 | 0.0299 | 0.0397 | 51% |
| Sr–Cl | 3.088 | 1 | 0.0049 | 0.0075 | 0.0129 | 0.0187 | 0.0276 | 0.0366 | 37% |
| Sr–Cl | 3.091 | 1 | 0.0050 | 0.0074 | 0.0126 | 0.0182 | 0.0269 | 0.0357 | 45% |
| Sr–Cl | 3.106 | 1 | 0.0052 | 0.0086 | 0.0151 | 0.0219 | 0.0325 | 0.0431 | 37% |
| Sr–Cl | 3.108 | 1 | 0.0054 | 0.0081 | 0.0140 | 0.0203 | 0.0301 | 0.0399 | 40% |
| Sr–Cl | 3.138 | 1 | 0.0054 | 0.0088 | 0.0154 | 0.0224 | 0.0332 | 0.0441 | 33% |
| Sr–Cl | 3.148 | 1 | 0.0050 | 0.0075 | 0.0129 | 0.0187 | 0.0276 | 0.0365 | 37% |
| Sr–Cl | 3.153 | 1 | 0.0063 | 0.0108 | 0.0194 | 0.0284 | 0.0421 | 0.0560 | 33% |
| Sr–Cl | 3.163 | 1 | 0.0075 | 0.0152 | 0.0281 | 0.0414 | 0.0617 | 0.0821 | 24% |
| Sr–Cl | 3.170 | 1 | 0.0057 | 0.0096 | 0.0170 | 0.0249 | 0.0369 | 0.0489 | 27% |
| Sr–Cl | 3.206 | 1 | 0.0059 | 0.0104 | 0.0185 | 0.0271 | 0.0402 | 0.0534 | 32% |
| Sr–Cl | 3.218 | 1 | 0.0073 | 0.0144 | 0.0266 | 0.0393 | 0.0584 | 0.0777 | 13% |
| Sr–Cl | 3.328 | 1 | 0.0075 | 0.0149 | 0.0275 | 0.0406 | 0.0605 | 0.0805 | 0% |
| Sr–Cl | 3.383 | 1 | 0.0082 | 0.0197 | 0.0372 | 0.0551 | 0.0822 | 0.1094 | −10% |
| Sr–Cl | 3.444 | 1 | 0.0084 | 0.0183 | 0.0343 | 0.0508 | 0.0757 | 0.1008 | −11% |
| Sr–Cl | 3.444 | 1 | 0.0108 | 0.0276 | 0.0530 | 0.0788 | 0.1178 | 0.1568 | −11% |
| Sr–Cl | 3.496 | 1 | 0.0103 | 0.0258 | 0.0492 | 0.0732 | 0.1093 | 0.1455 | −22% |
| Sr–Cl | 3.667 | 1 | 0.0092 | 0.0230 | 0.0437 | 0.0649 | 0.0968 | 0.1289 | −22% |
| Sr–Cl | 3.784 | 1 | 0.0082 | 0.0184 | 0.0345 | 0.0511 | 0.0762 | 0.1014 | −15% |
| Eu–Cl | 2.816 | 1 | 0.0029 | 0.0034 | 0.0050 | 0.0070 | 0.0101 | 0.0133 | 75% |
| Eu–Cl | 2.887 | 1 | 0.0034 | 0.0047 | 0.0075 | 0.0106 | 0.0156 | 0.0206 | 70% |
| Eu–Cl | 2.928 | 1 | 0.0036 | 0.0048 | 0.0077 | 0.0109 | 0.0160 | 0.0211 | 68% |
| Eu–Cl | 2.930 | 1 | 0.0038 | 0.0051 | 0.0083 | 0.0119 | 0.0175 | 0.0232 | 65% |
| Eu–Cl | 2.931 | 1 | 0.0036 | 0.0049 | 0.0080 | 0.0114 | 0.0167 | 0.0221 | 68% |
| Eu–Cl | 2.932 | 1 | 0.0035 | 0.0047 | 0.0076 | 0.0108 | 0.0158 | 0.0209 | 61% |
| Eu–Cl | 2.941 | 1 | 0.0036 | 0.0047 | 0.0076 | 0.0109 | 0.0159 | 0.0211 | 70% |
| Eu–Cl | 2.961 | 1 | 0.0037 | 0.0052 | 0.0085 | 0.0121 | 0.0178 | 0.0236 | 59% |
| Eu–Cl | 2.961 | 1 | 0.0035 | 0.0049 | 0.0080 | 0.0114 | 0.0167 | 0.0221 | 61% |
| Eu–Cl | 2.966 | 1 | 0.0038 | 0.0055 | 0.0091 | 0.0131 | 0.0192 | 0.0254 | 57% |
| Eu–Cl | 2.969 | 1 | 0.0040 | 0.0055 | 0.0091 | 0.0131 | 0.0193 | 0.0256 | 57% |
| Eu–Cl | 2.989 | 1 | 0.0046 | 0.0078 | 0.0137 | 0.0200 | 0.0296 | 0.0393 | 52% |
| Eu–Cl | 2.994 | 1 | 0.0041 | 0.0059 | 0.0099 | 0.0142 | 0.0210 | 0.0278 | 59% |
| Eu–Cl | 2.995 | 1 | 0.0038 | 0.0055 | 0.0091 | 0.0131 | 0.0192 | 0.0254 | 55% |
| Eu–Cl | 3.005 | 1 | 0.0041 | 0.0059 | 0.0099 | 0.0143 | 0.0211 | 0.0279 | 57% |
| Eu–Cl | 3.009 | 1 | 0.0041 | 0.0061 | 0.0102 | 0.0148 | 0.0218 | 0.0289 | 53% |
| Eu–Cl | 3.030 | 1 | 0.0044 | 0.0066 | 0.0113 | 0.0164 | 0.0242 | 0.0321 | 54% |
| Eu–Cl | 3.053 | 1 | 0.0047 | 0.0072 | 0.0125 | 0.0182 | 0.0269 | 0.0357 | 59% |
| Eu–Cl | 3.090 | 1 | 0.0058 | 0.0109 | 0.0198 | 0.0292 | 0.0434 | 0.0577 | 35% |
| Eu–Cl | 3.115 | 1 | 0.0060 | 0.0115 | 0.0210 | 0.0309 | 0.0460 | 0.0611 | 29% |
| Eu–Cl | 3.173 | 1 | 0.0072 | 0.0160 | 0.0300 | 0.0444 | 0.0662 | 0.0881 | 14% |
| Eu–Cl | 3.275 | 1 | 0.0067 | 0.0156 | 0.0294 | 0.0435 | 0.0648 | 0.0862 | −4% |
| Eu–Cl | 3.367 | 1 | 0.0084 | 0.0204 | 0.0388 | 0.0576 | 0.0860 | 0.1145 | −9% |
| Eu–Cl | 3.539 | 1 | 0.0077 | 0.0186 | 0.0351 | 0.0521 | 0.0778 | 0.1035 | −14% |
| Eu–Cl | 3.585 | 1 | 0.0065 | 0.0153 | 0.0286 | 0.0423 | 0.0631 | 0.0839 | −4% |
| Eu–Cl | 3.591 | 1 | 0.0094 | 0.0247 | 0.0475 | 0.0706 | 0.1055 | 0.1405 | −22% |
| Eu–Cl | 3.597 | 1 | 0.0072 | 0.0185 | 0.0350 | 0.0519 | 0.0775 | 0.1031 | −17% |

Where a shell is narrow, a measurement sees its thermal σ² and the static variance of its lengths added together. By kind, and split at any gap of over 0.2 Å, these are:

| Pair | Contacts in the primitive cell | Mean length (Å) | Static variance (Å²) | Thermal σ² at 20 K (Å²) | At 300 K | Range of lengths (Å) | Range of σ² at 300 K |
| --- | --- | --- | --- | --- | --- | --- | --- |
| Mn–Cl from 2.38 Å | 11 | 2.512 | 0.0108 | 0.0038 | 0.0101 | 2.381 to 2.730 | 0.0049 to 0.0219 |
| Mn–Cl from 3.11 Å | 1 | 3.106 | 0.0000 | 0.0117 | 0.0961 | 3.106 to 3.106 | 0.0961 to 0.0961 |
| Co–Cl | 6 | 2.450 | 0.0076 | 0.0039 | 0.0113 | 2.326 to 2.600 | 0.0050 to 0.0241 |
| Sr–Cl | 52 | 3.073 | 0.0417 | 0.0052 | 0.0222 | 2.814 to 3.784 | 0.0072 to 0.0788 |
| Eu–Cl | 27 | 3.097 | 0.0527 | 0.0050 | 0.0243 | 2.816 to 3.597 | 0.0070 to 0.0706 |

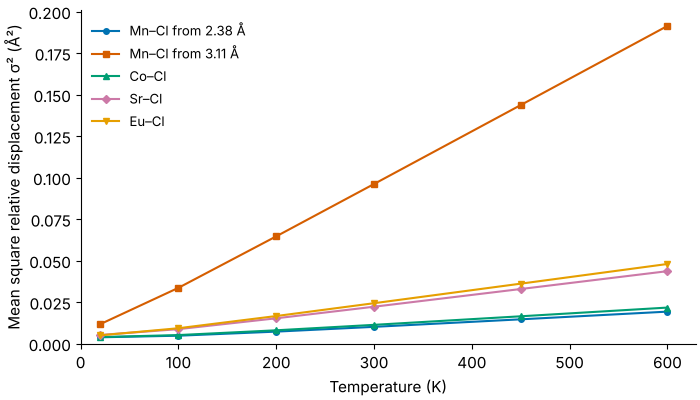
The mean σ² of each kind of near contact in S943. A stiff bond has a small value that rises slowly.

### Pair distribution

Every pair within 13.5 Å adds a Gaussian of variance σ² at its distance. With ρᵢⱼ(r) the pairs of two elements per Å and per atom, each counted from both of its atoms, ρ the atoms per Å³ and w an element's weight, G(r) = Σ wᵢ·wⱼ·ρᵢⱼ(r)/(⟨w⟩²·r) − 4πr·ρ. Here ρ = 1/25.028. For X-rays w is taken as the atomic number, and for neutrons it is the natural element's scattering length in pymatgen's table. That length is negative for Mn, whose pairs with the other elements give negative peaks. At 300 K, in 1/Å²:

| r (Å) | X-rays | neutrons |
| --- | --- | --- |
| 1.20 | −0.60 | −0.60 |
| 1.30 | −0.65 | −0.65 |
| 1.40 | −0.70 | −0.70 |
| 1.50 | −0.75 | −0.75 |
| 1.60 | −0.80 | −0.80 |
| 1.70 | −0.85 | −0.85 |
| 1.80 | −0.90 | −0.90 |
| 1.90 | −0.95 | −0.95 |
| 2.00 | −1.00 | −1.00 |
| 2.10 | −1.05 | −1.05 |
| 2.20 | −1.05 | −1.09 |
| 2.30 | −0.79 | −1.17 |
| 2.40 | −0.39 | −1.44 |
| 2.50 | −0.51 | −1.55 |
| 2.60 | −0.86 | −1.42 |
| 2.70 | −0.60 | −0.95 |
| 2.80 | 0.85 | 0.37 |
| 2.90 | 2.46 | 1.74 |
| 3.00 | 2.55 | 1.88 |
| 3.10 | 1.34 | 1.15 |
| 3.20 | 0.36 | 0.98 |
| 3.30 | 0.11 | 1.77 |
| 3.40 | 0.17 | 2.64 |
| 3.50 | 0.15 | 2.81 |
| 3.60 | −0.06 | 2.27 |
| 3.70 | −0.41 | 1.32 |
| 3.80 | −0.76 | 0.30 |
| 3.90 | −0.97 | −0.52 |
| 4.00 | −1.04 | −1.04 |
| 4.10 | −1.06 | −1.31 |
| 4.20 | −1.01 | −1.37 |
| 4.30 | −0.79 | −1.25 |
| 4.40 | −0.38 | −1.04 |
| 4.50 | 0.07 | −0.88 |
| 4.60 | 0.46 | −0.78 |
| 4.70 | 0.82 | −0.73 |
| 4.80 | 1.17 | −0.70 |
| 4.90 | 1.31 | −0.67 |
| 5.00 | 1.02 | −0.61 |
| 5.10 | 0.52 | −0.43 |
| 5.20 | 0.26 | −0.07 |
| 5.30 | 0.41 | 0.38 |
| 5.40 | 0.67 | 0.68 |
| 5.50 | 0.68 | 0.68 |
| 5.60 | 0.39 | 0.44 |
| 5.70 | 0.00 | 0.16 |
| 5.80 | −0.30 | 0.00 |
| 5.90 | −0.49 | −0.05 |
| 6.00 | −0.60 | −0.04 |
| 6.10 | −0.64 | 0.01 |
| 6.20 | −0.50 | 0.14 |
| 6.30 | −0.24 | 0.34 |
| 6.40 | −0.06 | 0.47 |
| 6.50 | −0.13 | 0.45 |
| 6.60 | −0.37 | 0.35 |
| 6.70 | −0.59 | 0.28 |
| 6.80 | −0.69 | 0.29 |
| 6.90 | −0.63 | 0.32 |
| 7.00 | −0.41 | 0.32 |
| 7.10 | −0.08 | 0.26 |
| 7.20 | 0.23 | 0.19 |
| 7.30 | 0.42 | 0.15 |
| 7.40 | 0.45 | 0.15 |
| 7.50 | 0.35 | 0.16 |
| 7.60 | 0.10 | 0.08 |
| 7.70 | −0.27 | −0.18 |
| 7.80 | −0.53 | −0.56 |
| 7.90 | −0.48 | −0.91 |
| 8.00 | −0.12 | −1.10 |

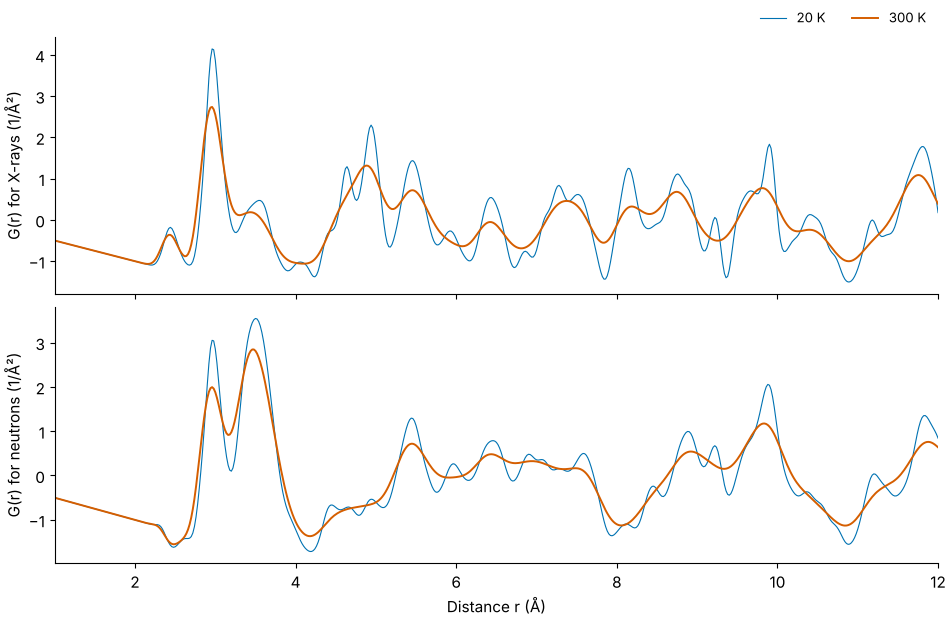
The reduced pair distribution function of S943 at 20 and 300 K, weighted for X-rays and for neutrons. The peaks' widths come from harmonic vibration alone, with no instrument's blur.

### Kinetic energies and isotopes

An atom's kinetic energy K is half of its share of every mode's energy, and its mean force constant is its mass times its mean square angular frequency. K exceeds the classical 3kT/2 by an amount that, when hot, goes as the force constant over the mass, so among one element's sites the stiffest draws the heavy isotopes most. Modes too soft to count elsewhere are given their classical energy here. For a nominal isotope one unit heavier than the element's mean mass m, whether or not it has one, ln β = (K/kT − 3/2)/(m + 1), to first order in the mass. For the first site below at 300 K that is (40.383/25.852 − 1.5)/(35.45 + 1) = 1.70×10⁻³. Between two phases at equilibrium the difference of their 1000 ln β is the vibrational part of the fractionation, per thousand. In the heaviest elements the nucleus's size matters more.

| Element | Atoms | Nearest neighbour (Å) | K at 20 K (meV) | K at 300 K | K at 600 K | Force constant (N/m) | 1000 ln β at 300 K | At 600 K |
| --- | --- | --- | --- | --- | --- | --- | --- | --- |
| Cl | 1 | 2.887 | 12.934 | 40.383 | 78.366 | 46 | 1.70 | 0.43 |
| Cl | 1 | 2.988 | 12.975 | 40.359 | 78.353 | 45 | 1.68 | 0.42 |
| Cl | 1 | 2.953 | 12.865 | 40.348 | 78.347 | 45 | 1.67 | 0.42 |
| Cl | 1 | 2.819 | 14.447 | 40.809 | 78.583 | 58 | 2.16 | 0.55 |
| Cl | 1 | 2.846 | 17.467 | 41.570 | 78.971 | 80 | 2.96 | 0.75 |
| Cl | 1 | 2.888 | 13.948 | 40.598 | 78.474 | 52 | 1.93 | 0.49 |
| Cl | 1 | 2.883 | 16.478 | 41.271 | 78.817 | 71 | 2.65 | 0.67 |
| Cl | 1 | 2.816 | 15.941 | 41.112 | 78.736 | 67 | 2.48 | 0.63 |
| Cl | 1 | 2.730 | 15.281 | 40.959 | 78.659 | 62 | 2.31 | 0.59 |
| Cl | 1 | 2.430 | 14.141 | 40.711 | 78.533 | 55 | 2.05 | 0.52 |
| Cl | 1 | 2.516 | 14.139 | 40.681 | 78.518 | 54 | 2.02 | 0.51 |
| Cl | 1 | 2.814 | 15.214 | 40.915 | 78.636 | 61 | 2.27 | 0.57 |
| Cl | 1 | 2.454 | 13.334 | 40.739 | 78.552 | 56 | 2.08 | 0.53 |
| Cl | 1 | 2.861 | 16.599 | 41.312 | 78.838 | 72 | 2.69 | 0.68 |
| Cl | 1 | 2.415 | 16.642 | 41.508 | 78.942 | 78 | 2.90 | 0.74 |
| Cl | 1 | 2.824 | 14.850 | 40.836 | 78.596 | 59 | 2.18 | 0.55 |
| Cl | 1 | 2.431 | 13.894 | 40.783 | 78.573 | 57 | 2.13 | 0.54 |
| Cl | 1 | 2.513 | 16.083 | 41.152 | 78.756 | 68 | 2.52 | 0.64 |
| Cl | 1 | 2.557 | 16.580 | 41.307 | 78.836 | 72 | 2.68 | 0.68 |
| Cl | 1 | 2.933 | 11.829 | 40.158 | 78.252 | 39 | 1.46 | 0.37 |
| Cl | 1 | 2.326 | 17.001 | 41.926 | 79.168 | 91 | 3.34 | 0.86 |
| Cl | 1 | 2.397 | 16.563 | 41.448 | 78.911 | 77 | 2.83 | 0.72 |
| Cl | 1 | 2.600 | 14.433 | 40.733 | 78.543 | 56 | 2.07 | 0.52 |
| Cl | 1 | 2.431 | 16.859 | 41.546 | 78.963 | 79 | 2.94 | 0.75 |
| Mn | 1 | 2.431 | 14.805 | 41.067 | 78.719 | 102 | 1.58 | 0.40 |
| Mn | 1 | 2.381 | 14.198 | 41.014 | 78.693 | 100 | 1.55 | 0.39 |
| Co | 1 | 2.326 | 14.470 | 40.954 | 78.660 | 104 | 1.40 | 0.36 |
| Sr | 1 | 2.819 | 9.582 | 39.791 | 78.067 | 71 | 0.44 | 0.11 |
| Sr | 1 | 2.846 | 10.179 | 39.834 | 78.088 | 74 | 0.46 | 0.12 |
| Sr | 1 | 2.927 | 9.935 | 39.768 | 78.054 | 69 | 0.43 | 0.11 |
| Sr | 1 | 2.942 | 9.709 | 39.732 | 78.036 | 67 | 0.42 | 0.10 |
| Sr | 1 | 2.814 | 10.647 | 40.005 | 78.176 | 86 | 0.54 | 0.14 |
| Sr | 1 | 2.916 | 10.580 | 39.875 | 78.108 | 77 | 0.48 | 0.12 |
| Eu | 1 | 2.816 | 7.542 | 39.411 | 77.875 | 77 | 0.16 | 0.04 |
| Eu | 1 | 2.930 | 7.434 | 39.352 | 77.845 | 70 | 0.15 | 0.04 |
| Eu | 1 | 2.932 | 7.351 | 39.335 | 77.836 | 68 | 0.14 | 0.04 |

## Limits

As a test, six supercells were drawn from the harmonic phonons' own distribution of displacements, with zero-point motion. This is the rms force that the harmonic constants miss in them, as a share of the whole, at the first of 100, 300 and 600 K where it passes 40%. The test's supercell is smaller than the phonons', and has harmonic constants of its own. A large share need not shift an element's mean frequency much.

| T (K) | All atoms of S943 | Cl | Mn | Co | Sr | Eu |
| --- | --- | --- | --- | --- | --- | --- |
| 300 | 36% | 34% | 40% | 36% | 40% | 43% |
| 600 | 52% | 50% | 65% | 50% | 54% | 52% |

The motion is harmonic, so the peaks are symmetric. These values have no error bar of their own. The potential has no spins, so magnetic order, its heat capacity and its coupling to the lattice are left out. In S943 52% of the rms force at 600 K isn't harmonic, so its values at that temperature and above are rough. For Eu in S943 43% of the rms force isn't harmonic at 300 K, so that element's motion is rough from there. No separate long-range electric term is added to the phonons, so the splitting of longitudinal from transverse optical modes is missing at Γ and rough near it. Neutrons are strongly absorbed by natural Eu, and that absorption is left out.
